# Isotope shifts of the vibrations: Cs3K4Hg9Au2Cl27, polymorph F1

The nominal charges in Cs3K4Hg9Au2Cl27 are Cs +1, K +1, Hg +2, Au +1 and Cl -1.

## Ordering F1-1 (P1)

It stands for 51% of the polymorph at 300 K. Its modes are its own, so what follows isn't averaged with other orderings.

The modes are from r²SCAN+rVV10, in our DFT code.

Changing an isotope changes the masses and leaves the force constants alone, so the shifts show which atoms each line belongs to. The dynamical matrix was built again from the force constants that were calculated for the vibrations at Γ, with each of the elements below in turn given another mass, and modes were paired by the overlap of their eigenvectors. A star marks a pair whose squared overlap is under 0.7, where the new mass mixes neighbouring modes and the shift means little. The masses are physical constants.

| Element | Usual mass (amu) | Substituted mass (amu) |
| --- | --- | --- |
| Cl | 35.450 | 36.966 |
| K | 39.098 | 40.962 |

| cm⁻¹ | Symmetry | Cl's share (%), and shift with ³⁷Cl (cm⁻¹) | K's share (%), and shift with ⁴¹K (cm⁻¹) |
| --- | --- | --- | --- |
| 17.2 | A | 18, -0.07 | 1, -0.01 |
| 19.8 | A | 22, -0.09 | 3, -0.02 |
| 20.5 | A | 26, -0.11 | 2, -0.01 |
| 20.8 | A | 15, -0.07 | 1, -0.01 |
| 22.4 | A | 28, -0.13 | 3, -0.02 |
| 24.8 | A | 22, -0.12 | 2, -0.01 |
| 25.9 | A | 19, -0.10 | 2, -0.01 |
| 27.0 | A | 21, -0.12 | 2, -0.01 |
| 27.5 | A | 18, -0.10 | 1, -0.01 |
| 28.0 | A | 17, -0.10 | 2, -0.01 |
| 29.2 | A | 24, -0.15 | 3, -0.02 |
| 31.5 | A | 18, -0.12 | 5, -0.04 |
| 32.8 | A | 19, -0.14 | 4, -0.03 |
| 33.4 | A | 17, -0.12 | 1, -0.01 |
| 34.4 | A | 17, -0.13 | 1, -0.01 |
| 35.4 | A | 21, -0.16 | 3, -0.03 |
| 36.7 | A | 16, -0.13 | 1, -0.01 |
| 37.3 | A | 21, -0.16 | 5, -0.04 |
| 38.3 | A | 16, -0.13 | 3, -0.03 |
| 39.0 | A | 17, -0.14 | 5, -0.04 |
| 40.3 | A | 20, -0.18 | 2, -0.03 |
| 40.5 | A | 15, -0.12 | 4, -0.04 |
| 41.0 | A | 25, -0.22 | 6, -0.06 |
| 42.3 | A | 19, -0.17 | 3, -0.03 |
| 43.0 | A | 21, -0.19 | 4, -0.04 |
| 44.1 | A | 24, -0.22 | 8, -0.09 |
| 44.6 | A | 22, -0.20 | 3, -0.03 |
| 45.4 | A | 22, -0.21 | 7, -0.08 |
| 46.8 | A | 23, -0.24 | 3, -0.03 |
| 47.9 | A | 35, -0.37 | 9, -0.10 |
| 48.8 | A | 26, -0.25 | 7, -0.09 |
| 49.5 | A | 37, -0.37 | 6, -0.07 |
| 51.5 | A | 28, -0.30 | 5, -0.06 |
| 52.1 | A | 34, -0.37 | 10, -0.12 |
| 52.7 | A | 21, -0.24 | 3, -0.04 |
| 54.0 | A | 35, -0.41 | 8, -0.10 |
| 54.6 | A | 34, -0.38 | 8, -0.11 |
| 56.4 | A | 37, -0.44 | 10, -0.13 |
| 57.2 | A | 48, -0.56 | 12, -0.16 |
| 58.8 | A | 32, -0.40 | 6, -0.09 |
| 59.2 | A | 42, -0.53 | 10, -0.14 |
| 60.8 | A | 37, -0.45 | 5, -0.08 |
| 63.9 | A | 63, -0.84 | 10, -0.16 |
| 64.8 | A | 34, -0.50 | 7, -0.12 |
| 65.7 | A | 50, -0.67 | 7, -0.10 |
| 66.9 | A | 58, -0.81 | 9, -0.15 |
| 68.7 | A | 62, -0.88 | 10, -0.16 |
| 70.0 | A | 46, -0.66 | 16, -0.26 |
| 71.4 | A | 50, -0.72 | 9, -0.14 |
| 75.1 | A | 61, -0.95 | 17, -0.32 |
| 76.0 | A | 60, -0.95 | 15, -0.28 |
| 77.2 | A | 49, -0.79 | 25, -0.44 |
| 81.3 | A | 73, -1.23 | 8, -0.15 |
| 83.5 | A | 68, -1.19 | 14, -0.28 |
| 85.4 | A | 71, -1.29 | 12, -0.25 |
| 86.5 | A | 70, -1.27 | 18, -0.38 |
| 87.8 | A | 62, -1.06 | 23, -0.49 |
| 87.9 | A | 79, -1.53 | 13, -0.31 |
| 89.4 | A | 40, -0.76 | 42, -0.81 |
| 91.4 | A | 74, -1.43 | 17, -0.38 |
| 92.8 | A | 73, -1.38 | 20, -0.44 |
| 93.7 | A | 54, -1.04 | 31, -0.68 |
| 95.8 | A | 55, -1.12 | 36, -0.82 |
| 96.0 | A | 60, -1.17 | 28, -0.56 |
| 98.4 | A | 71, -1.47 | 11, -0.24 |
| 99.4 | A | 76, -1.55 | 18, -0.41 |
| 102.8 | A | 75, -1.61 | 7, -0.18 |
| 103.1 | A | 73, -1.54 | 12, -0.30 |
| 104.3 | A | 83, -1.79 | 7, -0.20 |
| 104.9 | A | 73, -1.59 | 19, -0.42 |
| 108.8 | A | 85, -1.92 | 6, -0.16 |
| 109.4 | A | 81, -1.84 | 11, -0.27 |
| 111.0 | A | 81, -1.88 | 13, -0.37 |
| 111.8 | A | 75, -1.74 | 13, -0.32 |
| 113.1 | A | 90, -2.10 | 5, -0.13 |
| 115.2 | A | 78, -1.85* | 15, -0.39 |
| 115.5 | A | 89, -2.15* | 5, -0.14 |
| 116.7 | A | 79, -1.92 | 16, -0.45 |
| 119.4 | A | 77, -1.90 | 20, -0.55 |
| 121.5 | A | 86, -2.15 | 7, -0.19 |
| 122.3 | A | 76, -1.91 | 17, -0.48 |
| 123.8 | A | 79, -2.03 | 14, -0.40 |
| 124.5 | A | 81, -2.10 | 12, -0.37 |
| 127.6 | A | 82, -2.18 | 14, -0.41 |
| 128.8 | A | 76, -2.03 | 21, -0.65 |
| 129.9 | A | 73, -1.96 | 21, -0.64 |
| 131.2 | A | 82, -2.27 | 13, -0.42 |
| 132.0 | A | 82, -2.21 | 12, -0.34 |
| 134.9 | A | 87, -2.42 | 9, -0.26 |
| 136.7 | A | 77, -2.20 | 19, -0.61 |
| 137.9 | A | 91, -2.61 | 6, -0.22 |
| 138.1 | A | 88, -2.48 | 9, -0.22 |
| 139.9 | A | 75, -2.13 | 22, -0.65 |
| 142.5 | A | 81, -2.41 | 16, -0.54 |
| 142.9 | A | 86, -2.51 | 11, -0.33 |
| 144.1 | A | 81, -2.36 | 16, -0.47 |
| 146.5 | A | 89, -2.69 | 9, -0.30 |
| 149.3 | A | 92, -2.86 | 6, -0.25 |
| 150.4 | A | 82, -2.53 | 16, -0.48 |
| 153.2 | A | 89, -2.81 | 9, -0.32 |
| 155.2 | A | 79, -2.56 | 19, -0.69 |
| 157.0 | A | 87, -2.81 | 10, -0.33 |
| 157.5 | A | 88, -2.83 | 10, -0.32 |
| 161.0 | A | 81, -2.71 | 15, -0.58 |
| 164.0 | A | 85, -2.90 | 13, -0.51 |
| 166.0 | A | 90, -3.07 | 9, -0.31 |
| 167.8 | A | 92, -3.15 | 6, -0.18 |
| 169.8 | A | 79, -2.74 | 20, -0.73 |
| 174.4 | A | 59, -2.13 | 40, -1.54 |
| 178.4 | A | 87, -3.15 | 12, -0.46 |
| 260.5 | A | 99, -5.36 | 0, 0.00 |
| 270.3 | A | 100, -5.58 | 0, 0.00 |
| 275.4 | A | 99, -5.67 | 0, 0.00 |
| 278.1 | A | 100, -5.74 | 0, 0.00 |
| 281.8 | A | 100, -5.83 | 0, -0.01 |
| 296.8 | A | 99, -6.12 | 0, 0.00 |
| 299.6 | A | 99, -6.15 | 0, 0.00 |
| 305.2 | A | 99, -6.28 | 0, -0.02 |
| 307.7 | A | 99, -6.34 | 0, 0.00 |
| 312.3 | A | 99, -6.42 | 0, 0.00 |
| 315.9 | A | 78, -5.05 | 0, 0.00 |
| 316.2 | A | 99, -6.52 | 0, 0.00 |
| 326.6 | A | 77, -5.17 | 0, 0.00 |
| 328.3 | A | 77, -5.22 | 0, 0.00 |
| 329.3 | A | 75, -5.13 | 0, 0.00 |
| 331.7 | A | 77, -5.26 | 0, 0.00 |
| 333.2 | A | 77, -5.31 | 0, 0.00 |
| 335.4 | A | 75, -5.23 | 0, 0.00 |
| 351.0 | A | 76, -5.53 | 0, 0.00 |
| 355.4 | A | 76, -5.57 | 0, 0.00 |
| 359.3 | A | 77, -5.68 | 0, 0.00 |
| 364.1 | A | 76, -5.75 | 0, 0.00 |

For a small change of mass, or a mode that the element dominates, and unless the mode mixes with a near one of its own symmetry, a shift is close to ω[√(1 − s(1 − m/m′)) − 1], where m and m′ are the two masses and s is the element's share of the kinetic energy. That is exact for a diatomic molecule, and for any mode to first order in the change of mass. For the mode at 316 cm⁻¹ (A) with ³⁷Cl that is 316.2 × [√(1 − 0.986 × 0.0410) − 1] = -6.46 cm⁻¹, against -6.52 from the whole matrix. The shifts are harmonic, and leave out the change of volume and the disorder of a mixture of isotopes.

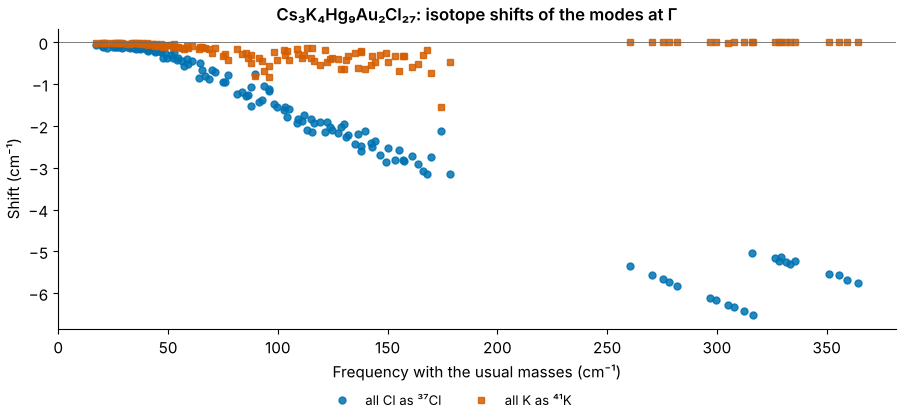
How far each real mode at Γ of ordering F1-1 (P1) moves when all atoms of one element are given another isotope's mass.

## Ordering F1-2 (P1)

It stands for 38% of the polymorph at 300 K. Its modes are its own, so what follows isn't averaged with other orderings.

The modes are from r²SCAN+rVV10, in our DFT code.

Changing an isotope changes the masses and leaves the force constants alone, so the shifts show which atoms each line belongs to. The dynamical matrix was built again from the force constants that were calculated for the vibrations at Γ, with each of the elements below in turn given another mass, and modes were paired by the overlap of their eigenvectors. A star marks a pair whose squared overlap is under 0.7, where the new mass mixes neighbouring modes and the shift means little. The masses are physical constants.

| Element | Usual mass (amu) | Substituted mass (amu) |
| --- | --- | --- |
| Cl | 35.450 | 36.966 |
| K | 39.098 | 40.962 |

| cm⁻¹ | Symmetry | Cl's share (%), and shift with ³⁷Cl (cm⁻¹) | K's share (%), and shift with ⁴¹K (cm⁻¹) |
| --- | --- | --- | --- |
| 16.9 | A | 16, -0.06 | 1, 0.00 |
| 18.8 | A | 19, -0.07 | 3, -0.01 |
| 20.0 | A | 20, -0.08 | 2, -0.01 |
| 20.5 | A | 28, -0.12 | 3, -0.02 |
| 22.8 | A | 23, -0.11 | 2, -0.01 |
| 24.4 | A | 24, -0.12 | 2, -0.01 |
| 25.1 | A | 22, -0.12 | 2, -0.01 |
| 26.6 | A | 20, -0.12 | 3, -0.02 |
| 27.3 | A | 14, -0.08 | 1, -0.01 |
| 28.0 | A | 20, -0.12 | 2, -0.02 |
| 29.1 | A | 23, -0.14 | 4, -0.03 |
| 30.5 | A | 17, -0.11 | 3, -0.02 |
| 32.2 | A | 18, -0.13 | 2, -0.02 |
| 33.0 | A | 20, -0.14 | 2, -0.02 |
| 35.0 | A | 11, -0.09 | 2, -0.02 |
| 35.3 | A | 18, -0.13 | 2, -0.01 |
| 36.8 | A | 23, -0.18 | 3, -0.03 |
| 37.1 | A | 15, -0.11 | 3, -0.03 |
| 38.0 | A | 27, -0.22 | 4, -0.04 |
| 39.0 | A | 18, -0.15 | 3, -0.03 |
| 40.1 | A | 18, -0.15 | 4, -0.04 |
| 40.5 | A | 17, -0.15 | 7, -0.07 |
| 41.5 | A | 21, -0.19 | 3, -0.03 |
| 41.9 | A | 18, -0.16 | 2, -0.02 |
| 43.0 | A | 24, -0.22 | 3, -0.03 |
| 44.4 | A | 20, -0.19 | 8, -0.09 |
| 44.9 | A | 20, -0.19 | 4, -0.05 |
| 45.1 | A | 23, -0.22 | 7, -0.07 |
| 46.9 | A | 35, -0.36 | 8, -0.09 |
| 47.5 | A | 21, -0.21 | 5, -0.06 |
| 48.8 | A | 27, -0.28 | 6, -0.07 |
| 49.6 | A | 34, -0.34 | 7, -0.09 |
| 51.0 | A | 35, -0.38 | 8, -0.10 |
| 52.3 | A | 24, -0.27 | 14, -0.17 |
| 53.1 | A | 27, -0.30 | 6, -0.07 |
| 53.8 | A | 26, -0.29 | 3, -0.04 |
| 54.9 | A | 38, -0.45 | 12, -0.16 |
| 55.8 | A | 45, -0.52 | 6, -0.08 |
| 57.9 | A | 39, -0.49 | 12, -0.16 |
| 58.9 | A | 52, -0.64 | 8, -0.11 |
| 59.5 | A | 29, -0.35 | 9, -0.13 |
| 61.4 | A | 43, -0.55 | 7, -0.10 |
| 63.6 | A | 47, -0.65 | 8, -0.13 |
| 63.9 | A | 56, -0.74 | 10, -0.15 |
| 65.2 | A | 53, -0.71 | 6, -0.10 |
| 66.8 | A | 60, -0.83 | 5, -0.07 |
| 69.1 | A | 54, -0.78 | 18, -0.30 |
| 70.1 | A | 46, -0.68 | 7, -0.12 |
| 71.0 | A | 52, -0.74 | 10, -0.17 |
| 74.3 | A | 55, -0.84 | 14, -0.24 |
| 76.1 | A | 61, -0.98 | 14, -0.28 |
| 77.3 | A | 54, -0.87 | 25, -0.44 |
| 79.6 | A | 64, -1.06 | 13, -0.24 |
| 83.4 | A | 69, -1.21 | 17, -0.37 |
| 83.9 | A | 71, -1.26 | 17, -0.36 |
| 85.9 | A | 69, -1.26 | 23, -0.50 |
| 87.1 | A | 74, -1.35 | 11, -0.24 |
| 87.6 | A | 45, -0.82 | 33, -0.61 |
| 88.0 | A | 66, -1.19 | 23, -0.44 |
| 91.8 | A | 43, -0.76 | 39, -0.89 |
| 92.0 | A | 71, -1.43 | 19, -0.35 |
| 93.4 | A | 65, -1.25 | 26, -0.55 |
| 94.5 | A | 71, -1.35 | 12, -0.24 |
| 97.0 | A | 65, -1.34 | 23, -0.59 |
| 98.4 | A | 65, -1.33 | 21, -0.42 |
| 99.4 | A | 72, -1.50 | 18, -0.43 |
| 101.7 | A | 77, -1.62 | 8, -0.18 |
| 104.0 | A | 73, -1.56 | 17, -0.42 |
| 105.1 | A | 83, -1.79 | 6, -0.13 |
| 106.2 | A | 77, -1.68 | 15, -0.37 |
| 107.5 | A | 83, -1.86 | 9, -0.21 |
| 110.0 | A | 76, -1.75 | 12, -0.32 |
| 110.9 | A | 83, -1.88 | 11, -0.27 |
| 112.2 | A | 81, -1.91 | 12, -0.32 |
| 113.0 | A | 90, -2.12 | 5, -0.14 |
| 114.2 | A | 80, -1.89 | 11, -0.29 |
| 115.6 | A | 91, -2.18 | 3, -0.10 |
| 117.8 | A | 76, -1.88 | 17, -0.49 |
| 119.7 | A | 72, -1.78 | 23, -0.64 |
| 121.3 | A | 74, -1.90 | 19, -0.61 |
| 121.9 | A | 74, -1.87 | 19, -0.44 |
| 122.6 | A | 88, -2.19 | 5, -0.13 |
| 126.3 | A | 79, -2.07 | 14, -0.44 |
| 127.8 | A | 73, -1.95 | 23, -0.68 |
| 128.5 | A | 84, -2.22 | 10, -0.29 |
| 130.9 | A | 85, -2.31 | 11, -0.40 |
| 131.1 | A | 84, -2.28 | 12, -0.32 |
| 132.5 | A | 82, -2.24 | 14, -0.43 |
| 135.3 | A | 79, -2.21 | 19, -0.57 |
| 135.9 | A | 71, -1.99 | 26, -0.79 |
| 137.1 | A | 88, -2.48 | 8, -0.24 |
| 138.0 | A | 89, -2.51 | 6, -0.16 |
| 142.0 | A | 87, -2.55 | 11, -0.37 |
| 142.8 | A | 86, -2.53 | 10, -0.32 |
| 144.0 | A | 86, -2.55 | 11, -0.34 |
| 144.7 | A | 82, -2.43 | 14, -0.45 |
| 146.7 | A | 92, -2.80 | 5, -0.15 |
| 149.5 | A | 90, -2.79 | 8, -0.28 |
| 150.6 | A | 85, -2.62 | 13, -0.43 |
| 153.7 | A | 80, -2.56 | 18, -0.62 |
| 155.7 | A | 81, -2.60 | 18, -0.63 |
| 157.3 | A | 84, -2.71 | 15, -0.51 |
| 158.5 | A | 91, -2.95 | 7, -0.25 |
| 160.2 | A | 81, -2.65 | 15, -0.52 |
| 165.3 | A | 93, -3.22 | 4, -0.22 |
| 165.7 | A | 91, -3.10 | 8, -0.25 |
| 167.7 | A | 88, -3.00 | 10, -0.33 |
| 169.8 | A | 78, -2.71 | 21, -0.78 |
| 176.9 | A | 90, -3.28 | 10, -0.38 |
| 183.3 | A | 56, -2.09 | 43, -1.74 |
| 263.7 | A | 99, -5.44 | 0, 0.00 |
| 267.9 | A | 100, -5.52 | 0, 0.00 |
| 274.8 | A | 99, -5.66 | 0, -0.01 |
| 279.4 | A | 100, -5.77 | 0, 0.00 |
| 286.3 | A | 100, -5.91 | 0, -0.01 |
| 291.8 | A | 99, -6.01 | 0, 0.00 |
| 298.0 | A | 99, -6.14 | 0, 0.00 |
| 303.1 | A | 99, -6.24 | 0, -0.01 |
| 308.8 | A | 100, -6.38 | 0, 0.00 |
| 314.5 | A | 99, -6.46 | 0, -0.01 |
| 316.3 | A | 99, -6.51 | 0, 0.00 |
| 318.6 | A | 77, -5.06 | 0, 0.00 |
| 324.8 | A | 77, -5.15 | 0, 0.00 |
| 329.0 | A | 77, -5.24 | 0, 0.00 |
| 329.5 | A | 75, -5.12 | 0, 0.00 |
| 331.5 | A | 77, -5.26 | 0, 0.00 |
| 335.3 | A | 75, -5.21 | 0, 0.00 |
| 338.1 | A | 77, -5.39 | 0, 0.00 |
| 346.2 | A | 77, -5.47 | 0, 0.00 |
| 354.3 | A | 76, -5.53 | 0, 0.00 |
| 357.3 | A | 76, -5.63 | 0, 0.00 |
| 365.8 | A | 76, -5.78 | 0, 0.00 |

For a small change of mass, or a mode that the element dominates, and unless the mode mixes with a near one of its own symmetry, a shift is close to ω[√(1 − s(1 − m/m′)) − 1], where m and m′ are the two masses and s is the element's share of the kinetic energy. That is exact for a diatomic molecule, and for any mode to first order in the change of mass. For the mode at 316 cm⁻¹ (A) with ³⁷Cl that is 316.3 × [√(1 − 0.993 × 0.0410) − 1] = -6.50 cm⁻¹, against -6.51 from the whole matrix. The shifts are harmonic, and leave out the change of volume and the disorder of a mixture of isotopes.

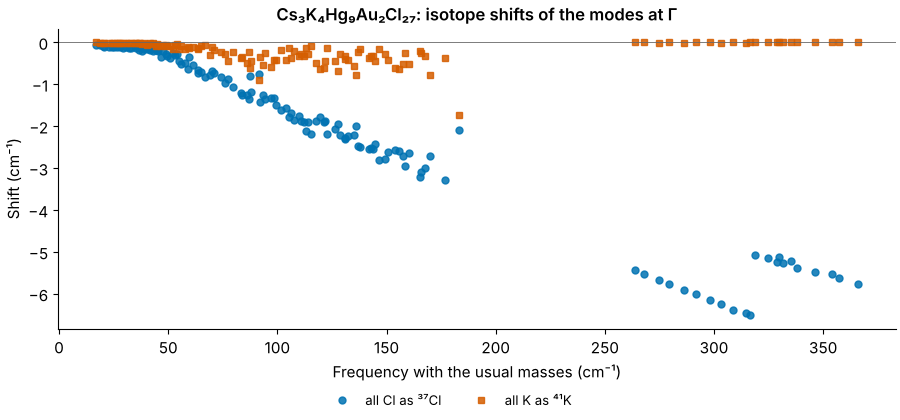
How far each real mode at Γ of ordering F1-2 (P1) moves when all atoms of one element are given another isotope's mass.

## Ordering F1-4 (P1)

It stands for 10% of the polymorph at 300 K. Its modes are its own, so what follows isn't averaged with other orderings.

The modes are from r²SCAN+rVV10, in our DFT code.

Changing an isotope changes the masses and leaves the force constants alone, so the shifts show which atoms each line belongs to. The dynamical matrix was built again from the force constants that were calculated for the vibrations at Γ, with each of the elements below in turn given another mass, and modes were paired by the overlap of their eigenvectors. A star marks a pair whose squared overlap is under 0.7, where the new mass mixes neighbouring modes and the shift means little. The masses are physical constants.

| Element | Usual mass (amu) | Substituted mass (amu) |
| --- | --- | --- |
| Cl | 35.450 | 36.966 |
| K | 39.098 | 40.962 |

| cm⁻¹ | Symmetry | Cl's share (%), and shift with ³⁷Cl (cm⁻¹) | K's share (%), and shift with ⁴¹K (cm⁻¹) |
| --- | --- | --- | --- |
| 16.6 | A | 25, -0.09 | 1, 0.00 |
| 19.5 | A | 25, -0.10 | 3, -0.02 |
| 19.9 | A | 23, -0.10 | 1, -0.01 |
| 22.4 | A | 19, -0.09 | 1, -0.01 |
| 23.0 | A | 24, -0.12 | 5, -0.03 |
| 24.0 | A | 22, -0.11 | 3, -0.02 |
| 24.6 | A | 22, -0.11 | 3, -0.02 |
| 25.5 | A | 25, -0.13 | 3, -0.02 |
| 26.2 | A | 18, -0.10 | 2, -0.01 |
| 26.8 | A | 21, -0.12 | 2, -0.01 |
| 29.2 | A | 25, -0.16 | 5, -0.04 |
| 29.8 | A | 18, -0.12 | 5, -0.03 |
| 31.2 | A | 27, -0.18 | 4, -0.03 |
| 33.5 | A | 18, -0.13 | 2, -0.02 |
| 34.1 | A | 23, -0.17 | 4, -0.04 |
| 35.5 | A | 18, -0.14 | 2, -0.02 |
| 35.7 | A | 16, -0.12 | 3, -0.03 |
| 36.4 | A | 23, -0.17 | 4, -0.04 |
| 36.5 | A | 14, -0.11 | 3, -0.02 |
| 37.8 | A | 17, -0.14 | 5, -0.04 |
| 39.4 | A | 21, -0.18 | 2, -0.02 |
| 40.7 | A | 16, -0.14 | 4, -0.04 |
| 41.0 | A | 22, -0.19 | 4, -0.04 |
| 41.8 | A | 22, -0.19 | 11, -0.12 |
| 42.1 | A | 14, -0.12 | 3, -0.03 |
| 44.0 | A | 24, -0.22 | 5, -0.05 |
| 45.0 | A | 19, -0.18 | 3, -0.03 |
| 46.1 | A | 25, -0.24 | 6, -0.07 |
| 46.4 | A | 22, -0.22 | 4, -0.04 |
| 47.4 | A | 43, -0.42 | 9, -0.12 |
| 47.4 | A | 20, -0.19 | 7, -0.06 |
| 49.4 | A | 21, -0.22 | 7, -0.08 |
| 51.0 | A | 30, -0.33 | 10, -0.13 |
| 52.5 | A | 29, -0.33 | 3, -0.04 |
| 52.8 | A | 33, -0.37 | 9, -0.12 |
| 54.3 | A | 30, -0.35 | 10, -0.13 |
| 54.7 | A | 30, -0.33 | 5, -0.07 |
| 55.9 | A | 23, -0.28 | 8, -0.11 |
| 57.3 | A | 30, -0.37 | 7, -0.10 |
| 58.4 | A | 62, -0.75 | 8, -0.11 |
| 59.1 | A | 40, -0.50 | 9, -0.14 |
| 61.4 | A | 57, -0.72 | 5, -0.08 |
| 63.3 | A | 51, -0.69 | 19, -0.28 |
| 64.9 | A | 49, -0.66 | 12, -0.19 |
| 66.7 | A | 57, -0.79 | 7, -0.11 |
| 67.3 | A | 48, -0.68 | 16, -0.26 |
| 69.5 | A | 43, -0.63 | 10, -0.16 |
| 70.6 | A | 71, -1.05 | 8, -0.13 |
| 70.9 | A | 42, -0.61 | 7, -0.12 |
| 74.2 | A | 48, -0.75 | 25, -0.44 |
| 75.5 | A | 55, -0.89 | 13, -0.24 |
| 76.5 | A | 47, -0.75 | 20, -0.37 |
| 77.9 | A | 48, -0.78 | 14, -0.25 |
| 80.8 | A | 61, -1.02 | 16, -0.34 |
| 81.7 | A | 43, -0.76 | 43, -0.79 |
| 83.5 | A | 70, -1.22 | 8, -0.17 |
| 85.8 | A | 68, -1.29 | 16, -0.39 |
| 86.3 | A | 69, -1.15 | 21, -0.37 |
| 90.6 | A | 67, -1.27 | 24, -0.53 |
| 91.5 | A | 73, -1.39 | 19, -0.43 |
| 92.2 | A | 54, -1.06 | 27, -0.61 |
| 93.3 | A | 73, -1.38 | 18, -0.36 |
| 94.5 | A | 63, -1.22 | 25, -0.50 |
| 95.3 | A | 74, -1.46 | 16, -0.35 |
| 96.7 | A | 76, -1.50 | 16, -0.34 |
| 98.9 | A | 81, -1.66 | 8, -0.19 |
| 100.2 | A | 70, -1.45 | 14, -0.34 |
| 103.0 | A | 75, -1.60 | 10, -0.24 |
| 104.6 | A | 74, -1.61 | 17, -0.45 |
| 105.1 | A | 81, -1.76 | 9, -0.19 |
| 107.4 | A | 69, -1.53 | 23, -0.56 |
| 109.0 | A | 75, -1.72 | 14, -0.37 |
| 109.7 | A | 85, -1.92 | 5, -0.13 |
| 111.6 | A | 90, -2.08 | 3, -0.08 |
| 112.6 | A | 90, -2.09 | 6, -0.14 |
| 115.0 | A | 75, -1.80 | 19, -0.52 |
| 116.5 | A | 84, -2.02 | 11, -0.28 |
| 118.6 | A | 84, -2.05 | 8, -0.23 |
| 119.0 | A | 85, -2.11 | 12, -0.37 |
| 120.4 | A | 82, -2.05 | 13, -0.38 |
| 120.9 | A | 70, -1.74 | 19, -0.49 |
| 123.5 | A | 86, -2.20 | 8, -0.26 |
| 124.0 | A | 77, -1.97 | 20, -0.55 |
| 126.2 | A | 80, -2.11 | 16, -0.46 |
| 128.7 | A | 84, -2.24 | 14, -0.41 |
| 130.0 | A | 67, -1.81 | 31, -0.91 |
| 132.0 | A | 79, -2.15 | 15, -0.44 |
| 133.2 | A | 86, -2.38 | 8, -0.26 |
| 135.5 | A | 81, -2.25 | 16, -0.47 |
| 136.3 | A | 79, -2.22 | 16, -0.49 |
| 137.5 | A | 91, -2.59 | 5, -0.17 |
| 138.9 | A | 80, -2.26 | 18, -0.52 |
| 140.0 | A | 83, -2.38 | 11, -0.35 |
| 141.5 | A | 77, -2.23 | 21, -0.66 |
| 141.9 | A | 84, -2.47 | 11, -0.38 |
| 143.2 | A | 85, -2.48 | 10, -0.28 |
| 144.9 | A | 93, -2.77 | 4, -0.13 |
| 147.5 | A | 91, -2.80 | 7, -0.22 |
| 149.7 | A | 90, -2.88 | 8, -0.30 |
| 150.0 | A | 92, -2.72 | 4, -0.10 |
| 155.6 | A | 93, -2.99 | 5, -0.18 |
| 157.2 | A | 80, -2.85* | 19, -0.79 |
| 157.4 | A | 86, -2.51* | 13, -0.32 |
| 160.5 | A | 75, -2.48 | 22, -0.79 |
| 163.6 | A | 91, -3.09 | 6, -0.23 |
| 166.2 | A | 87, -2.99 | 9, -0.33 |
| 168.9 | A | 84, -2.93 | 15, -0.58 |
| 171.4 | A | 95, -3.35 | 3, -0.10 |
| 174.8 | A | 78, -2.78 | 21, -0.81 |
| 180.1 | A | 62, -2.27 | 37, -1.45 |
| 264.6 | A | 100, -5.46 | 0, 0.00 |
| 270.2 | A | 99, -5.56 | 0, 0.00 |
| 275.2 | A | 99, -5.67 | 0, 0.00 |
| 279.2 | A | 100, -5.78 | 0, 0.00 |
| 288.0 | A | 100, -5.95 | 0, -0.01 |
| 295.9 | A | 100, -6.11 | 0, 0.00 |
| 298.5 | A | 99, -6.12 | 0, 0.00 |
| 302.1 | A | 99, -6.22 | 0, -0.02 |
| 306.3 | A | 100, -6.32 | 0, 0.00 |
| 313.3 | A | 100, -6.47 | 0, 0.00 |
| 317.3 | A | 100, -6.56 | 0, 0.00 |
| 321.0 | A | 77, -5.08 | 0, 0.00 |
| 326.8 | A | 77, -5.20 | 0, 0.00 |
| 328.3 | A | 78, -5.28 | 0, 0.00 |
| 331.6 | A | 75, -5.16 | 0, 0.00 |
| 332.1 | A | 76, -5.23 | 0, 0.00 |
| 335.5 | A | 75, -5.19 | 0, 0.00 |
| 339.5 | A | 77, -5.40 | 0, 0.00 |
| 350.5 | A | 75, -5.47 | 0, 0.00 |
| 354.4 | A | 76, -5.59 | 0, 0.00 |
| 356.3 | A | 77, -5.64 | 0, 0.00 |
| 360.5 | A | 77, -5.70 | 0, 0.00 |

For a small change of mass, or a mode that the element dominates, and unless the mode mixes with a near one of its own symmetry, a shift is close to ω[√(1 − s(1 − m/m′)) − 1], where m and m′ are the two masses and s is the element's share of the kinetic energy. That is exact for a diatomic molecule, and for any mode to first order in the change of mass. For the mode at 317 cm⁻¹ (A) with ³⁷Cl that is 317.3 × [√(1 − 0.998 × 0.0410) − 1] = -6.56 cm⁻¹, against -6.56 from the whole matrix. The shifts are harmonic, and leave out the change of volume and the disorder of a mixture of isotopes.

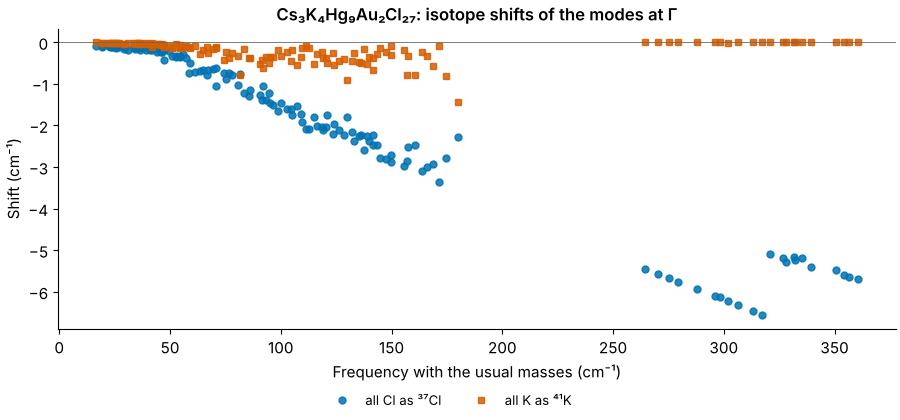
How far each real mode at Γ of ordering F1-4 (P1) moves when all atoms of one element are given another isotope's mass.
